# The vibrations of Cs6SrCaEuHg2PbCl18

The nominal charges in Cs6SrCaEuHg2PbCl18 are Cs +1, Sr +2, Ca +2, Eu +2, Hg +2, Pb +2 and Cl -1. These are the harmonic vibrations of its low states, in a learned interatomic potential.

## S1, at 0.0 meV/atom

Harmonic phonons, in a supercell of 120 atoms: the mean frequency is 3.13 THz and the highest 9.68 THz.
This small supercell only interpolates most wave vectors, so imaginary modes in it are weak evidence of instability. They came out at q = (0.5, 0.5, 0), 1.08i THz (its cell is too large to follow); q = (0.5, 0.5, 0.5), 1.08i THz (its cell is too large to follow); q = (0, 0.5, 0.5), 1.01i THz (its cell is too large to follow); q = (0, 0.5, 0), 1.01i THz (its cell is too large to follow).
On the mesh, 1.0% of the modes came out below 0.3i THz. Imaginary modes count as real in what follows.
The zero-point energy is 19.5 meV/atom. The vibrational free energy is -73.0 meV/atom at 300 K and -478.0 at 900 K, with entropies of 5.92 and 9.17 k per atom.

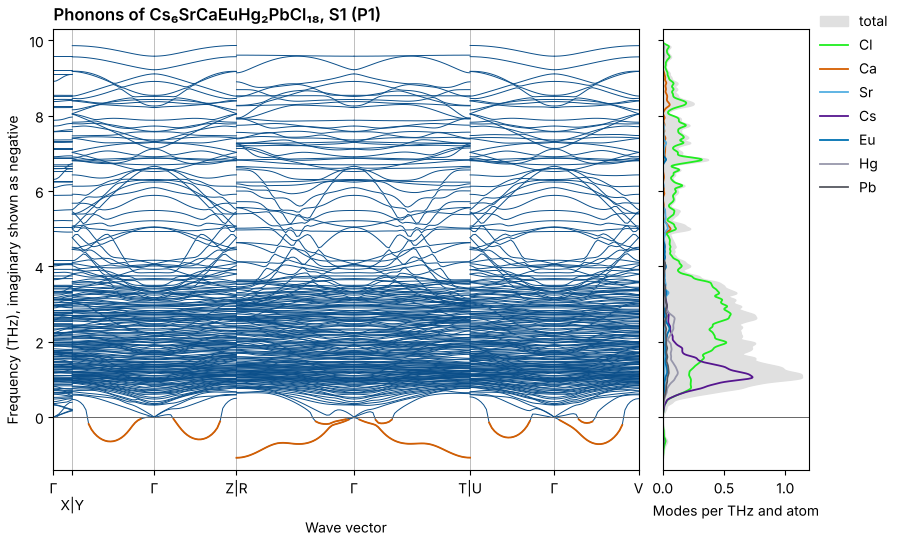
The phonon dispersion of S1, the lowest state, and its density of states by element, from finite displacements in a supercell of 480 atoms in the learned potential, with no splitting of longitudinal and transverse optical modes at Γ. Branches fall to 1.08i THz, and 0.4% of all modes lie below 0.3i THz, so it is dynamically unstable. The top tenth of the frequency range, which ends near 9.9 THz, is 78% Cl by kinetic energy.

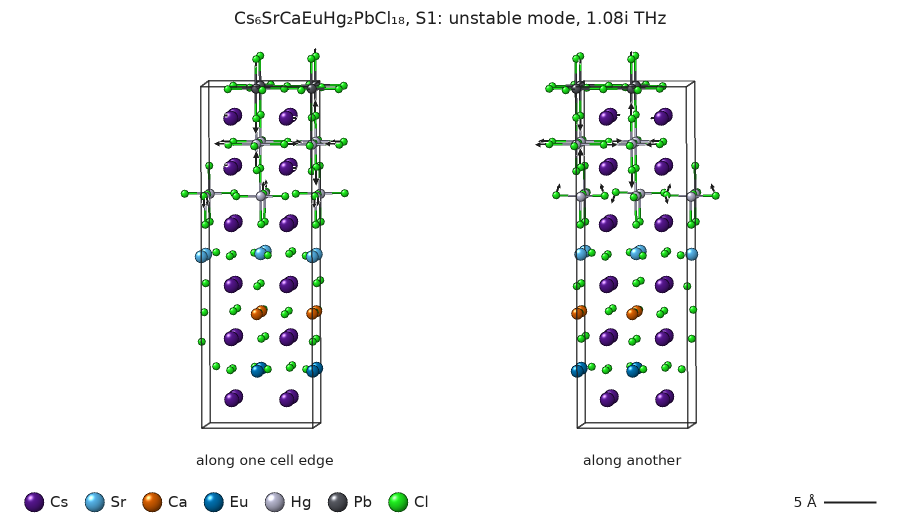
The softest mode of S1 among the wave vectors that the supercell holds, 1.08i THz at q = (0.5, 0.5, 0) in the primitive cell's axes, which is 66% Cl and 27% Cs by kinetic energy. Moved along it and relaxed, the structure fell by 0.1 meV/atom. The arrows give the atoms' displacements, much enlarged and seen along two edges of the cell. Those under 15% of the largest are left out.

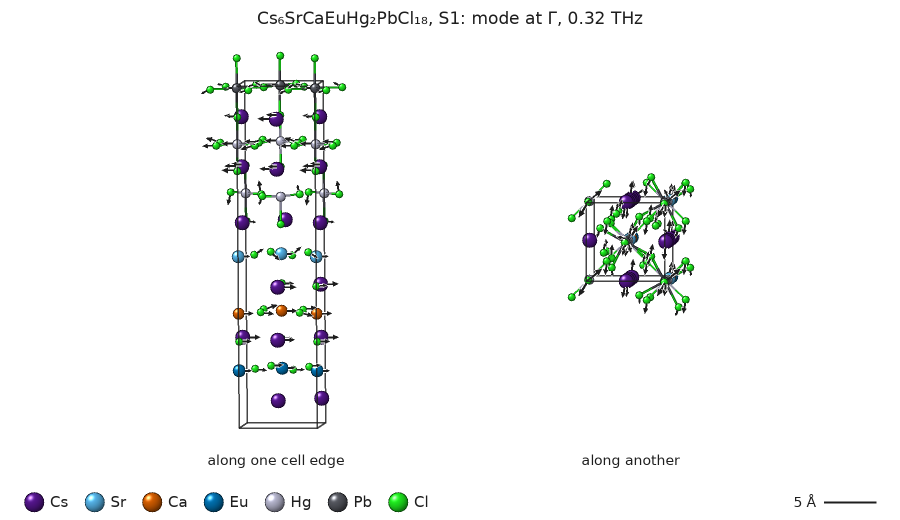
The lowest optical mode at Γ, in S1: 0.32 THz (11 cm⁻¹). By kinetic energy it is 40% Cs, 32% Cl and 15% Hg. The arrows give the atoms' displacements, much enlarged and seen along two edges of the cell. Those under 15% of the largest are left out.

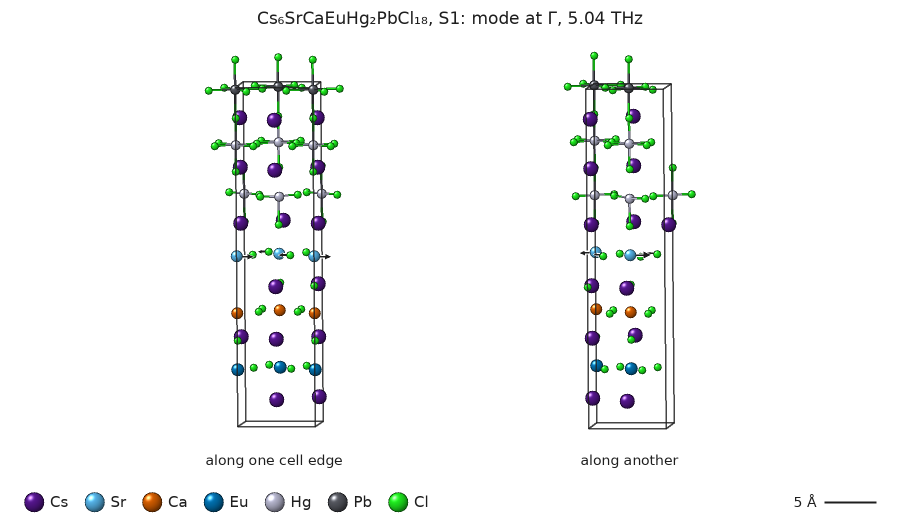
The mode at Γ in which Sr carries most of the motion, in S1: 5.04 THz (168 cm⁻¹). By kinetic energy it is 85% Sr and 15% Cl. The arrows give the atoms' displacements, much enlarged and seen along two edges of the cell. Those under 15% of the largest are left out.

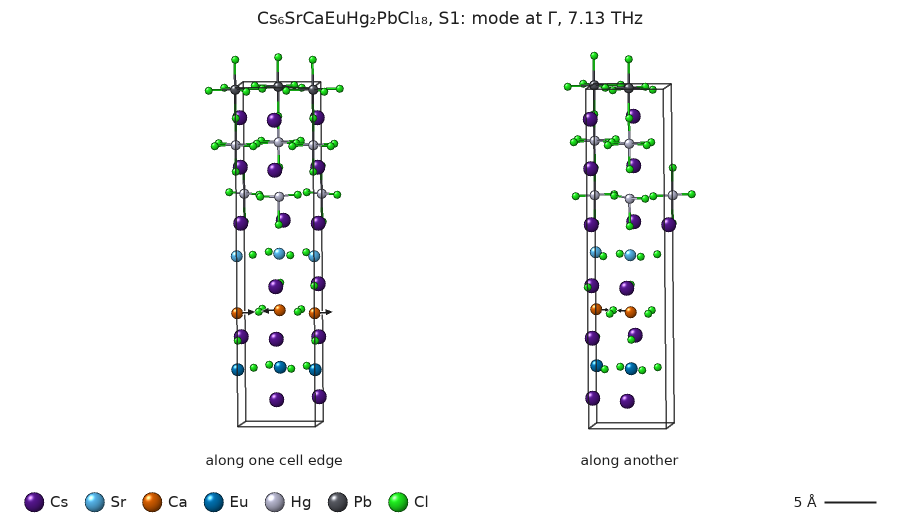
The mode at Γ in which Ca carries most of the motion, in S1: 7.13 THz (238 cm⁻¹). By kinetic energy it is 99% Ca. The arrows give the atoms' displacements, much enlarged and seen along two edges of the cell. Those under 15% of the largest are left out.

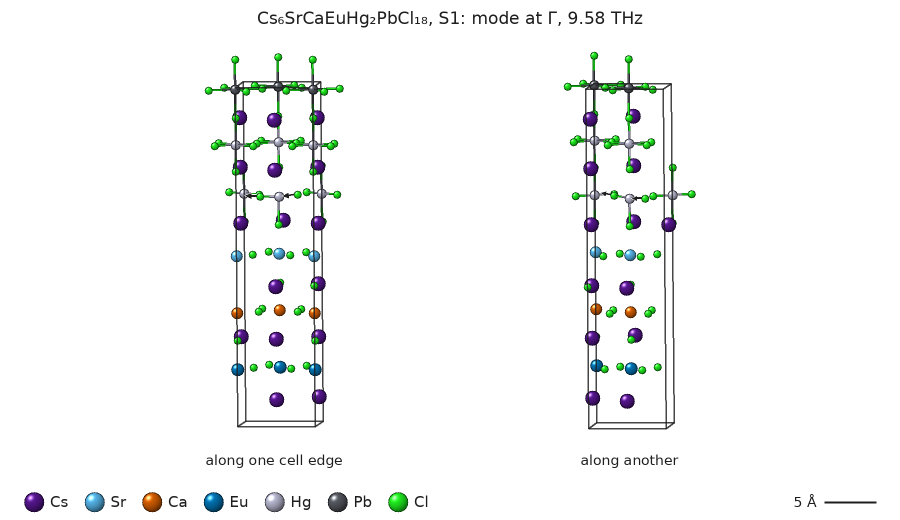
The highest mode at Γ, in S1: 9.58 THz (320 cm⁻¹). By kinetic energy it is 78% Cl and 22% Hg. The arrows give the atoms' displacements, much enlarged and seen along two edges of the cell. Those under 15% of the largest are left out.

## S3, at +0.6 meV/atom

Harmonic phonons, in a supercell of 120 atoms: the mean frequency is 3.19 THz and the highest 10.11 THz.
At the few wave vectors tested for instability, no mode lies below 0.3i THz.
The zero-point energy is 19.8 meV/atom. The vibrational free energy is -71.8 meV/atom at 300 K and -474.3 at 900 K, with entropies of 5.87 and 9.13 k per atom.

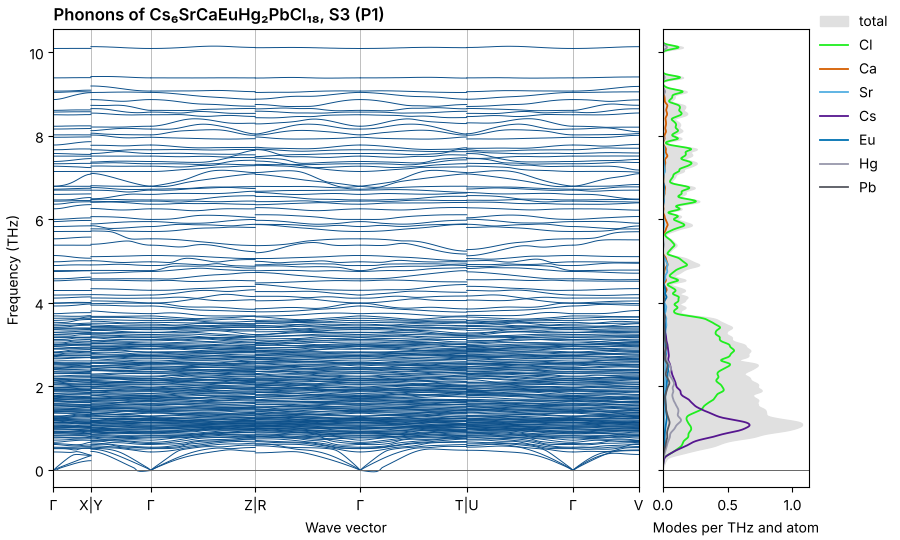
The phonon dispersion of S3, at +0.6 meV/atom, and its density of states by element, from finite displacements in a supercell of 960 atoms in the learned potential, with no splitting of longitudinal and transverse optical modes at Γ. No branch is imaginary by more than 0.1i THz. The top tenth of the frequency range, which ends near 10.2 THz, is 82% Cl by kinetic energy, and the lowest 15% of the modes are 56% Cs and 27% Cl.

## S168, at +2.2 meV/atom

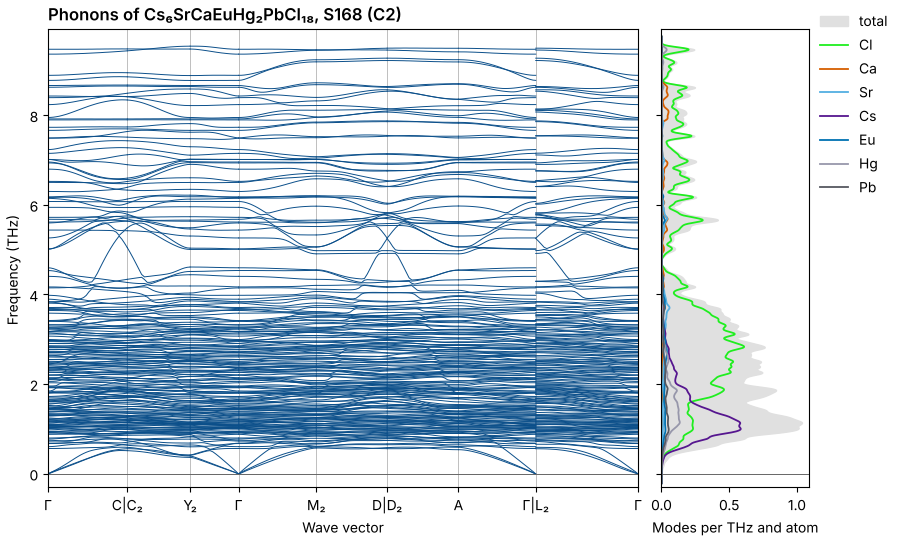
The phonon dispersion of S168, at +2.2 meV/atom, and its density of states by element, from finite displacements in a supercell of 480 atoms in the learned potential, with no splitting of longitudinal and transverse optical modes at Γ. No branch is imaginary. The top tenth of the frequency range, which ends near 9.6 THz, is 83% Cl by kinetic energy, and the lowest 15% of the modes are 55% Cs and 25% Cl.
